# Absorption with the atoms in motion: K2Ca2Ge3F18, polymorph F3-1

The nominal charges in K2Ca2Ge3F18 are K +1, Ca +2, Ge +4 and F -1.

## Absorption with the atoms in motion, of K2Ca2Ge3F18 in polymorph F3-1

Structure: F1-1 (P21/c), 50 atoms; these results are for that ordering alone

Displacing a supercell's atoms lets light drive transitions that the static crystal forbids, by momentum or by symmetry, and it shifts and smears the allowed ones. So the independent-particle spectrum of the main supercell of 150 atoms, from the calculation of the gap against temperature, is compared at rest and as displaced for 300 K. Each is VASP's, in r²SCAN+rVV10 at the held density, on a 3×2×2 mesh of 6 distinct wave vectors, with Gaussians of 0.1 eV. It is used up to 11.20 eV, within which the empty bands cover every transition. The density comes from one wave vector and the mesh need not have the crystal's symmetry, so directions that should be alike can differ a little.

### At rest

The least gap on the mesh is 7.1994 eV. VASP printed these diagonal components:

```
  frequency dependent IMAGINARY DIELECTRIC FUNCTION (independent particle, no local field effects) density-density
     E(ev)      X         Y         Z
    6.000000    0.000000    0.000000    0.000000
    6.100000    0.000000    0.000000    0.000000
    6.200000    0.000000    0.000000    0.000000
    6.300000    0.000000    0.000000    0.000000
    6.400000    0.000000    0.000000    0.000000
    6.500000    0.000000    0.000000    0.000000
    6.600000    0.000000    0.000000    0.000000
    6.700000    0.000000    0.000000    0.000000
    6.800000    0.000000    0.000000    0.000000
    6.900000    0.000000    0.000000    0.000000
    7.000000    0.000020    0.000011    0.000006
    7.100000    0.000488    0.000536    0.000165
    7.200000    0.002126    0.004084    0.000948
    7.300000    0.004156    0.006614    0.003903
    7.400000    0.007875    0.008740    0.019028
    7.500000    0.017102    0.016938    0.032899
    7.600000    0.088562    0.031546    0.081717
    7.700000    0.273910    0.100649    0.219928
    7.800000    0.377081    0.249519    0.322832
    7.900000    0.299151    0.242228    0.318703
    8.000000    0.299322    0.254629    0.421883
    8.100000    0.413759    0.391198    0.424952
    8.200000    0.503975    0.476200    0.427121
    8.300000    0.511499    0.548953    0.608939
    8.400000    0.568256    0.581706    0.637027
    8.500000    0.646782    0.576808    0.638678
    8.600000    0.845979    0.655230    0.815895
    8.700000    0.889682    0.763579    0.848934
    8.800000    0.815185    0.846114    0.832404
    8.900000    1.005683    0.988234    0.980040
    9.000000    1.138022    1.256579    1.242600
    9.100000    1.170065    1.317691    1.433616
    9.200000    1.146075    1.162264    1.238374
    9.300000    0.859882    1.232893    1.020054
    9.400000    0.726658    1.114714    0.880857
    9.500000    0.665783    0.966804    0.710660
    9.600000    0.636778    0.899698    0.596100
    9.700000    0.583789    0.777580    0.635699
    9.800000    0.436161    0.653887    0.563133
    9.900000    0.339135    0.497453    0.372285
   10.000000    0.335250    0.357200    0.281385
   10.100000    0.319014    0.254514    0.239139
   10.200000    0.249635    0.210054    0.203028
   10.300000    0.288184    0.233462    0.195523
   10.400000    0.399167    0.278761    0.177233
   10.500000    0.429133    0.343529    0.231084
   10.600000    0.452104    0.447462    0.327791
   10.700000    0.592534    0.569463    0.435723
   10.800000    0.671685    0.719275    0.509579
   10.900000    0.785780    0.934966    0.636679
   11.000000    0.844696    1.042638    0.836821
   11.100000    0.885594    1.081213    0.995301
```

### At 300 K, pattern 1, forward

The least gap on the mesh is 6.4621 eV. VASP printed these diagonal components:

```
  frequency dependent IMAGINARY DIELECTRIC FUNCTION (independent particle, no local field effects) density-density
     E(ev)      X         Y         Z
    6.000000    0.000000    0.000000    0.000000
    6.100000    0.000000    0.000000    0.000000
    6.200000    0.000000    0.000000    0.000000
    6.300000    0.000025    0.000028    0.000022
    6.400000    0.000592    0.000391    0.000681
    6.500000    0.004849    0.001446    0.005927
    6.600000    0.016871    0.003901    0.017466
    6.700000    0.029527    0.010587    0.029472
    6.800000    0.033510    0.021983    0.042644
    6.900000    0.052074    0.032860    0.057676
    7.000000    0.096692    0.051893    0.108966
    7.100000    0.141559    0.097491    0.191209
    7.200000    0.187168    0.168204    0.216223
    7.300000    0.239570    0.222481    0.239697
    7.400000    0.317140    0.274815    0.300261
    7.500000    0.372689    0.306318    0.369470
    7.600000    0.421529    0.352265    0.430250
    7.700000    0.503670    0.425438    0.465777
    7.800000    0.557456    0.488286    0.520701
    7.900000    0.605665    0.548942    0.603794
    8.000000    0.640877    0.618273    0.687554
    8.100000    0.672474    0.713724    0.771083
    8.200000    0.724302    0.775041    0.855989
    8.300000    0.790068    0.841121    0.942146
    8.400000    0.849668    0.860399    0.975015
    8.500000    0.883172    0.916815    0.976735
    8.600000    0.869292    0.986602    0.944732
    8.700000    0.883472    0.936876    0.881020
    8.800000    0.902236    0.893998    0.836492
    8.900000    0.882679    0.920964    0.852637
    9.000000    0.769910    0.901565    0.875518
    9.100000    0.663826    0.858366    0.820944
    9.200000    0.590796    0.780774    0.715597
    9.300000    0.545343    0.610012    0.585143
    9.400000    0.504479    0.533307    0.527122
    9.500000    0.442236    0.497532    0.483964
    9.600000    0.376502    0.435747    0.413662
    9.700000    0.345127    0.355834    0.354329
    9.800000    0.322083    0.310690    0.302069
    9.900000    0.303009    0.282537    0.282380
   10.000000    0.315069    0.291722    0.309553
   10.100000    0.357487    0.327460    0.338350
   10.200000    0.425721    0.415063    0.389532
   10.300000    0.509572    0.514300    0.455887
   10.400000    0.610051    0.600306    0.544540
   10.500000    0.746808    0.733634    0.657767
   10.600000    0.882442    0.905391    0.805723
   10.700000    0.990812    1.042289    0.941666
   10.800000    1.051641    1.186291    1.041848
   10.900000    1.138329    1.333372    1.213204
   11.000000    1.299633    1.464712    1.406419
   11.100000    1.480856    1.590008    1.604548
```

### At 300 K, pattern 1, reversed

The least gap on the mesh is 6.5948 eV. VASP printed these diagonal components:

```
  frequency dependent IMAGINARY DIELECTRIC FUNCTION (independent particle, no local field effects) density-density
     E(ev)      X         Y         Z
    6.000000    0.000000    0.000000    0.000000
    6.100000    0.000000    0.000000    0.000000
    6.200000    0.000000    0.000000    0.000000
    6.300000    0.000000    0.000000    0.000000
    6.400000    0.000002    0.000013    0.000031
    6.500000    0.000111    0.000414    0.000821
    6.600000    0.001482    0.002301    0.004675
    6.700000    0.005817    0.004397    0.009849
    6.800000    0.010511    0.007347    0.014224
    6.900000    0.013704    0.010582    0.020793
    7.000000    0.023917    0.020362    0.039713
    7.100000    0.043953    0.033256    0.059995
    7.200000    0.072163    0.045550    0.078879
    7.300000    0.120753    0.067882    0.112547
    7.400000    0.185962    0.132899    0.158626
    7.500000    0.239076    0.195611    0.207698
    7.600000    0.254904    0.221010    0.271902
    7.700000    0.322761    0.292027    0.349112
    7.800000    0.395854    0.383059    0.394821
    7.900000    0.442428    0.431632    0.411415
    8.000000    0.493439    0.458530    0.450970
    8.100000    0.519679    0.511035    0.495631
    8.200000    0.521293    0.569708    0.549850
    8.300000    0.538955    0.629474    0.618906
    8.400000    0.631768    0.664724    0.667482
    8.500000    0.697951    0.711491    0.748067
    8.600000    0.758109    0.748680    0.826389
    8.700000    0.839975    0.812009    0.878480
    8.800000    0.820957    0.842645    0.870260
    8.900000    0.797350    0.888263    0.848608
    9.000000    0.801566    0.961853    0.826442
    9.100000    0.780523    0.969275    0.808986
    9.200000    0.717953    0.936654    0.816970
    9.300000    0.629771    0.911909    0.737611
    9.400000    0.622646    0.845830    0.711618
    9.500000    0.643702    0.780339    0.685163
    9.600000    0.591570    0.745991    0.536485
    9.700000    0.536250    0.706451    0.476215
    9.800000    0.532382    0.682619    0.532516
    9.900000    0.540124    0.685225    0.570970
   10.000000    0.563501    0.609658    0.523161
   10.100000    0.598312    0.559446    0.511625
   10.200000    0.602624    0.541224    0.487458
   10.300000    0.606319    0.550605    0.460592
   10.400000    0.610365    0.588356    0.476044
   10.500000    0.649422    0.632396    0.519273
   10.600000    0.745347    0.706978    0.594108
   10.700000    0.830243    0.788139    0.697095
   10.800000    0.854130    0.897886    0.798661
   10.900000    0.882558    1.013875    0.905503
   11.000000    0.984712    1.093293    1.042730
   11.100000    1.116738    1.162232    1.187567
```

### At 300 K, pattern 2, forward

The least gap on the mesh is 6.3661 eV. VASP printed these diagonal components:

```
  frequency dependent IMAGINARY DIELECTRIC FUNCTION (independent particle, no local field effects) density-density
     E(ev)      X         Y         Z
    6.000000    0.000000    0.000000    0.000000
    6.100000    0.000002    0.000001    0.000000
    6.200000    0.000141    0.000075    0.000014
    6.300000    0.001724    0.000886    0.000229
    6.400000    0.004242    0.001962    0.001185
    6.500000    0.004337    0.002591    0.002812
    6.600000    0.004873    0.005231    0.005290
    6.700000    0.011518    0.009469    0.011060
    6.800000    0.019201    0.012849    0.025463
    6.900000    0.034193    0.020446    0.042765
    7.000000    0.062058    0.034573    0.061916
    7.100000    0.093393    0.053715    0.093704
    7.200000    0.129173    0.087892    0.131602
    7.300000    0.181070    0.130780    0.190814
    7.400000    0.232696    0.169867    0.251875
    7.500000    0.294621    0.230051    0.291542
    7.600000    0.368394    0.320681    0.360878
    7.700000    0.433353    0.378509    0.431477
    7.800000    0.486478    0.377074    0.462820
    7.900000    0.511341    0.415497    0.468948
    8.000000    0.559812    0.492312    0.539385
    8.100000    0.572268    0.548971    0.594124
    8.200000    0.586088    0.590223    0.614125
    8.300000    0.631440    0.640214    0.631661
    8.400000    0.651880    0.723095    0.645502
    8.500000    0.674789    0.794723    0.642665
    8.600000    0.677263    0.826586    0.682096
    8.700000    0.716600    0.799389    0.785774
    8.800000    0.743234    0.783291    0.856838
    8.900000    0.722658    0.788486    0.891019
    9.000000    0.746879    0.757843    0.882739
    9.100000    0.735692    0.762541    0.820470
    9.200000    0.706751    0.770914    0.810090
    9.300000    0.703375    0.767030    0.792925
    9.400000    0.666387    0.749182    0.704639
    9.500000    0.628308    0.698510    0.619054
    9.600000    0.649419    0.671507    0.571181
    9.700000    0.697217    0.656172    0.532076
    9.800000    0.598256    0.627082    0.485470
    9.900000    0.491281    0.572035    0.436311
   10.000000    0.457326    0.491851    0.392341
   10.100000    0.484786    0.451633    0.369841
   10.200000    0.495720    0.460449    0.369412
   10.300000    0.509956    0.496470    0.399349
   10.400000    0.562291    0.554507    0.436983
   10.500000    0.621927    0.623778    0.513863
   10.600000    0.703291    0.711899    0.645549
   10.700000    0.809607    0.819247    0.749622
   10.800000    0.902672    0.926984    0.870288
   10.900000    1.018150    1.057911    1.064580
   11.000000    1.214511    1.190925    1.271203
   11.100000    1.363880    1.361658    1.397194
```

### At 300 K, pattern 2, reversed

The least gap on the mesh is 6.2931 eV. VASP printed these diagonal components:

```
  frequency dependent IMAGINARY DIELECTRIC FUNCTION (independent particle, no local field effects) density-density
     E(ev)      X         Y         Z
    6.000000    0.000000    0.000000    0.000000
    6.100000    0.000021    0.000002    0.000003
    6.200000    0.000457    0.000055    0.000058
    6.300000    0.001732    0.000761    0.000246
    6.400000    0.002566    0.004134    0.000680
    6.500000    0.007542    0.009701    0.002537
    6.600000    0.016217    0.013031    0.008471
    6.700000    0.031874    0.013962    0.027750
    6.800000    0.047617    0.023198    0.052985
    6.900000    0.068255    0.036213    0.058682
    7.000000    0.100465    0.050725    0.071513
    7.100000    0.113843    0.081189    0.096715
    7.200000    0.157650    0.131505    0.167100
    7.300000    0.222315    0.195013    0.258500
    7.400000    0.237786    0.248689    0.292967
    7.500000    0.285861    0.273685    0.330725
    7.600000    0.381964    0.304970    0.370611
    7.700000    0.444707    0.370668    0.419946
    7.800000    0.462022    0.467382    0.485537
    7.900000    0.505898    0.539517    0.525789
    8.000000    0.582938    0.598784    0.571017
    8.100000    0.644805    0.682431    0.643138
    8.200000    0.670628    0.726950    0.688822
    8.300000    0.691141    0.754402    0.726089
    8.400000    0.710951    0.768529    0.787319
    8.500000    0.723294    0.788764    0.852049
    8.600000    0.720240    0.813365    0.868649
    8.700000    0.671190    0.841915    0.830423
    8.800000    0.685623    0.886154    0.830874
    8.900000    0.747473    0.883186    0.856028
    9.000000    0.761514    0.836226    0.852435
    9.100000    0.735486    0.844460    0.840195
    9.200000    0.758371    0.826233    0.784605
    9.300000    0.720057    0.797591    0.746866
    9.400000    0.597725    0.794056    0.667021
    9.500000    0.521720    0.739305    0.586471
    9.600000    0.471724    0.663658    0.511101
    9.700000    0.415363    0.618236    0.429244
    9.800000    0.375752    0.591106    0.372535
    9.900000    0.372187    0.532441    0.339854
   10.000000    0.405790    0.470556    0.337324
   10.100000    0.467333    0.475802    0.347061
   10.200000    0.507665    0.505586    0.367370
   10.300000    0.554639    0.560529    0.394145
   10.400000    0.636747    0.648712    0.501492
   10.500000    0.690488    0.656366    0.638129
   10.600000    0.773716    0.758086    0.774072
   10.700000    0.947353    0.952920    0.966466
   10.800000    1.085485    1.167933    1.056353
   10.900000    1.167803    1.320484    1.191220
   11.000000    1.310357    1.456579    1.357082
   11.100000    1.439976    1.569638    1.474116
```

### The onset and the weight

VASP's data file has the same curves more finely. Averaged over the three directions, over steps of 0.02 eV, and over each pair of arrangements, they are:

```
E (eV), at rest, pattern 1, pattern 2
6.18 0.0000 0.0000 0.0001
6.20 0.0000 0.0000 0.0001
6.22 0.0000 0.0000 0.0002
6.24 0.0000 0.0000 0.0003
6.26 0.0000 0.0000 0.0005
6.28 0.0000 0.0000 0.0007
6.30 0.0000 0.0000 0.0009
6.32 0.0000 0.0000 0.0012
6.34 0.0000 0.0000 0.0015
6.36 0.0000 0.0001 0.0018
6.38 0.0000 0.0002 0.0021
6.40 0.0000 0.0003 0.0025
6.42 0.0000 0.0005 0.0029
6.44 0.0000 0.0007 0.0033
6.46 0.0000 0.0011 0.0038
6.48 0.0000 0.0016 0.0043
6.50 0.0000 0.0023 0.0049
6.52 0.0000 0.0031 0.0056
6.54 0.0000 0.0040 0.0062
6.56 0.0000 0.0052 0.0070
6.58 0.0000 0.0064 0.0079
6.60 0.0000 0.0078 0.0089
6.62 0.0000 0.0092 0.0101
6.64 0.0000 0.0107 0.0116
6.66 0.0000 0.0121 0.0133
6.68 0.0000 0.0136 0.0154
6.70 0.0000 0.0149 0.0176
6.72 0.0000 0.0163 0.0200
6.74 0.0000 0.0176 0.0225
6.76 0.0000 0.0190 0.0251
6.78 0.0000 0.0204 0.0277
6.80 0.0000 0.0217 0.0302
6.82 0.0000 0.0231 0.0327
6.84 0.0000 0.0247 0.0352
6.86 0.0000 0.0264 0.0378
6.88 0.0000 0.0286 0.0405
6.90 0.0000 0.0313 0.0434
6.92 0.0000 0.0348 0.0468
6.94 0.0000 0.0391 0.0505
6.96 0.0000 0.0442 0.0546
6.98 0.0000 0.0503 0.0590
7.00 0.0000 0.0570 0.0635
7.02 0.0000 0.0642 0.0682
7.04 0.0001 0.0718 0.0730
7.06 0.0001 0.0794 0.0779
7.08 0.0002 0.0871 0.0831
7.10 0.0004 0.0946 0.0888
7.12 0.0006 0.1018 0.0954
7.14 0.0010 0.1087 0.1031
7.16 0.0014 0.1154 0.1121
7.18 0.0019 0.1217 0.1225
7.20 0.0024 0.1280 0.1342
7.22 0.0029 0.1345 0.1468
7.24 0.0033 0.1415 0.1598
7.26 0.0038 0.1491 0.1727
7.28 0.0043 0.1577 0.1850
7.30 0.0049 0.1672 0.1963
7.32 0.0057 0.1778 0.2065
7.34 0.0069 0.1894 0.2157
7.36 0.0083 0.2019 0.2239
7.38 0.0100 0.2150 0.2315
7.40 0.0119 0.2283 0.2390
7.42 0.0138 0.2412 0.2466
7.44 0.0156 0.2533 0.2548
7.46 0.0175 0.2640 0.2637
7.48 0.0196 0.2735 0.2736
7.50 0.0224 0.2818 0.2845
7.52 0.0264 0.2894 0.2965
7.54 0.0323 0.2970 0.3094
7.56 0.0407 0.3052 0.3230
7.58 0.0523 0.3146 0.3371
7.60 0.0675 0.3254 0.3512
7.62 0.0867 0.3375 0.3650
7.64 0.1098 0.3508 0.3782
7.66 0.1365 0.3647 0.3905
7.68 0.1664 0.3789 0.4022
7.70 0.1982 0.3931 0.4131
7.72 0.2303 0.4070 0.4233
7.74 0.2606 0.4203 0.4329
7.76 0.2864 0.4331 0.4417
7.78 0.3053 0.4452 0.4496
7.80 0.3159 0.4567 0.4568
7.82 0.3179 0.4675 0.4635
7.84 0.3128 0.4779 0.4701
7.86 0.3036 0.4879 0.4772
7.88 0.2939 0.4976 0.4853
7.90 0.2870 0.5073 0.4946
7.92 0.2850 0.5171 0.5053
7.94 0.2885 0.5271 0.5173
7.96 0.2972 0.5372 0.5302
7.98 0.3099 0.5476 0.5437
8.00 0.3254 0.5583 0.5574
8.02 0.3426 0.5692 0.5707
8.04 0.3606 0.5804 0.5834
8.06 0.3783 0.5917 0.5950
8.08 0.3949 0.6029 0.6053
8.10 0.4099 0.6139 0.6142
8.12 0.4231 0.6245 0.6218
8.14 0.4348 0.6347 0.6285
8.16 0.4458 0.6449 0.6345
8.18 0.4570 0.6552 0.6403
8.20 0.4692 0.6661 0.6461
8.22 0.4833 0.6777 0.6521
8.24 0.4996 0.6899 0.6584
8.26 0.5178 0.7025 0.6650
8.28 0.5372 0.7149 0.6719
8.30 0.5563 0.7267 0.6792
8.32 0.5733 0.7377 0.6866
8.34 0.5864 0.7477 0.6940
8.36 0.5943 0.7570 0.7012
8.38 0.5970 0.7659 0.7080
8.40 0.5956 0.7749 0.7145
8.42 0.5925 0.7841 0.7209
8.44 0.5909 0.7937 0.7272
8.46 0.5939 0.8035 0.7337
8.48 0.6037 0.8132 0.7400
8.50 0.6212 0.8223 0.7460
8.52 0.6460 0.8307 0.7514
8.54 0.6762 0.8380 0.7559
8.56 0.7093 0.8445 0.7596
8.58 0.7421 0.8503 0.7624
8.60 0.7720 0.8556 0.7647
8.62 0.7969 0.8604 0.7666
8.64 0.8153 0.8648 0.7683
8.66 0.8272 0.8683 0.7700
8.68 0.8330 0.8708 0.7719
8.70 0.8339 0.8719 0.7743
8.72 0.8314 0.8714 0.7774
8.74 0.8276 0.8696 0.7815
8.76 0.8248 0.8668 0.7864
8.78 0.8253 0.8638 0.7920
8.80 0.8317 0.8612 0.7976
8.82 0.8461 0.8596 0.8030
8.84 0.8698 0.8595 0.8075
8.86 0.9029 0.8607 0.8111
8.88 0.9443 0.8628 0.8135
8.90 0.9915 0.8650 0.8147
8.92 1.0412 0.8667 0.8149
8.94 1.0901 0.8670 0.8139
8.96 1.1357 0.8653 0.8120
8.98 1.1764 0.8616 0.8094
9.00 1.2121 0.8561 0.8063
9.02 1.2430 0.8490 0.8029
9.04 1.2690 0.8412 0.7995
9.06 1.2895 0.8331 0.7962
9.08 1.3026 0.8250 0.7930
9.10 1.3064 0.8170 0.7898
9.12 1.2994 0.8086 0.7867
9.14 1.2813 0.7992 0.7837
9.16 1.2537 0.7882 0.7809
9.18 1.2194 0.7751 0.7784
9.20 1.1823 0.7597 0.7762
9.22 1.1459 0.7422 0.7739
9.24 1.1128 0.7235 0.7712
9.26 1.0843 0.7045 0.7674
9.28 1.0598 0.6864 0.7619
9.30 1.0376 0.6701 0.7545
9.32 1.0157 0.6562 0.7453
9.34 0.9921 0.6450 0.7344
9.36 0.9659 0.6362 0.7224
9.38 0.9373 0.6295 0.7096
9.40 0.9074 0.6242 0.6965
9.42 0.8778 0.6194 0.6832
9.44 0.8498 0.6142 0.6698
9.46 0.8243 0.6077 0.6567
9.48 0.8015 0.5993 0.6441
9.50 0.7812 0.5887 0.6323
9.52 0.7632 0.5759 0.6215
9.54 0.7471 0.5616 0.6120
9.56 0.7331 0.5465 0.6036
9.58 0.7211 0.5313 0.5963
9.60 0.7110 0.5167 0.5898
9.62 0.7024 0.5032 0.5838
9.64 0.6946 0.4908 0.5780
9.66 0.6866 0.4799 0.5719
9.68 0.6773 0.4704 0.5654
9.70 0.6655 0.4625 0.5580
9.72 0.6503 0.4563 0.5497
9.74 0.6311 0.4519 0.5403
9.76 0.6078 0.4491 0.5301
9.78 0.5808 0.4476 0.5194
9.80 0.5510 0.4471 0.5084
9.82 0.5195 0.4469 0.4974
9.84 0.4878 0.4468 0.4867
9.86 0.4572 0.4463 0.4764
9.88 0.4287 0.4454 0.4667
9.90 0.4032 0.4440 0.4574
9.92 0.3810 0.4422 0.4488
9.94 0.3624 0.4401 0.4411
9.96 0.3472 0.4381 0.4346
9.98 0.3349 0.4364 0.4294
10.00 0.3247 0.4355 0.4260
10.02 0.3154 0.4357 0.4243
10.04 0.3060 0.4372 0.4244
10.06 0.2956 0.4400 0.4261
10.08 0.2838 0.4440 0.4290
10.10 0.2708 0.4488 0.4328
10.12 0.2575 0.4542 0.4369
10.14 0.2448 0.4597 0.4409
10.16 0.2340 0.4654 0.4445
10.18 0.2259 0.4710 0.4478
10.20 0.2211 0.4770 0.4511
10.22 0.2196 0.4834 0.4548
10.24 0.2211 0.4904 0.4598
10.26 0.2252 0.4983 0.4664
10.28 0.2314 0.5069 0.4751
10.30 0.2391 0.5162 0.4860
10.32 0.2479 0.5261 0.4987
10.34 0.2573 0.5365 0.5127
10.36 0.2667 0.5474 0.5275
10.38 0.2760 0.5590 0.5423
10.40 0.2850 0.5717 0.5567
10.42 0.2940 0.5856 0.5705
10.44 0.3032 0.6010 0.5836
10.46 0.3129 0.6179 0.5966
10.48 0.3234 0.6365 0.6098
10.50 0.3346 0.6566 0.6242
10.52 0.3467 0.6783 0.6402
10.54 0.3597 0.7011 0.6585
10.56 0.3741 0.7248 0.6791
10.58 0.3904 0.7490 0.7023
10.60 0.4093 0.7733 0.7279
10.62 0.4309 0.7971 0.7556
10.64 0.4552 0.8200 0.7848
10.66 0.4810 0.8418 0.8148
10.68 0.5073 0.8623 0.8448
10.70 0.5324 0.8816 0.8741
10.72 0.5553 0.9000 0.9021
10.74 0.5756 0.9177 0.9285
10.76 0.5942 0.9353 0.9535
10.78 0.6129 0.9532 0.9777
10.80 0.6338 0.9718 1.0017
10.82 0.6583 0.9914 1.0261
10.84 0.6870 1.0121 1.0515
10.86 0.7191 1.0340 1.0783
10.88 0.7526 1.0570 1.1067
10.90 0.7857 1.0812 1.1368
10.92 0.8165 1.1064 1.1684
10.94 0.8441 1.1325 1.2013
10.96 0.8683 1.1595 1.2347
10.98 0.8893 1.1871 1.2679
11.00 0.9079 1.2153 1.3000
11.02 0.9248 1.2438 1.3302
11.04 0.9408 1.2725 1.3583
11.06 0.9566 1.3012 1.3846
11.08 0.9721 1.3294 1.4096
11.10 0.9873 1.3569 1.4344
11.12 1.0015 1.3837 1.4596
11.14 1.0141 1.4098 1.4855
11.16 1.0254 1.4354 1.5121
```

Each is summed from zero, a row standing for 0.01 eV on either side, and the table gives the photon energy by which the area reaches each value. Areas are used since the mesh leaves spikes in the curve itself.

| Area under ε₂ from zero (eV) | Reached at rest by (eV) | At 300 K, pattern 1 (eV) | At 300 K, pattern 2 (eV) | Shift (meV) |
| --- | --- | --- | --- | --- |
| 0.01 | 7.636 | 6.993 | 6.931 | −674 ± 31 |
| 0.03 | 7.745 | 7.207 | 7.182 | −550 ± 12 |
| 0.1 | 7.979 | 7.538 | 7.511 | −454 ± 14 |
| 0.3 | 8.405 | 8.001 | 7.981 | −414 ± 10 |
| 1 | 9.164 | 8.912 | 8.958 | −229 ± 23 |

The area in each window, in eV, shows how the motion changes the absorption there.

| Window (eV) | At rest | At 300 K |
| --- | --- | --- |
| 6.0 to 6.5 | 0.0000 | 0.0003 ± 0.0002 |
| 6.5 to 7.0 | 0.0000 | 0.0118 ± 0.0015 |
| 7.0 to 7.5 | 0.0030 | 0.0808 ± 0.0021 |
| 7.5 to 8.0 | 0.1037 | 0.2118 ± 0.0017 |
| 8.0 to 8.5 | 0.2502 | 0.3391 ± 0.0082 |
| 8.5 to 9.0 | 0.4341 | 0.4115 ± 0.0184 |
| 9.0 to 9.5 | 0.5451 | 0.3667 ± 0.0072 |
| 9.5 to 10.0 | 0.2880 | 0.2508 ± 0.0131 |
| 10.0 to 10.5 | 0.1337 | 0.2498 ± 0.0053 |
| 10.5 to 11.0 | 0.2980 | 0.4668 ± 0.0027 |

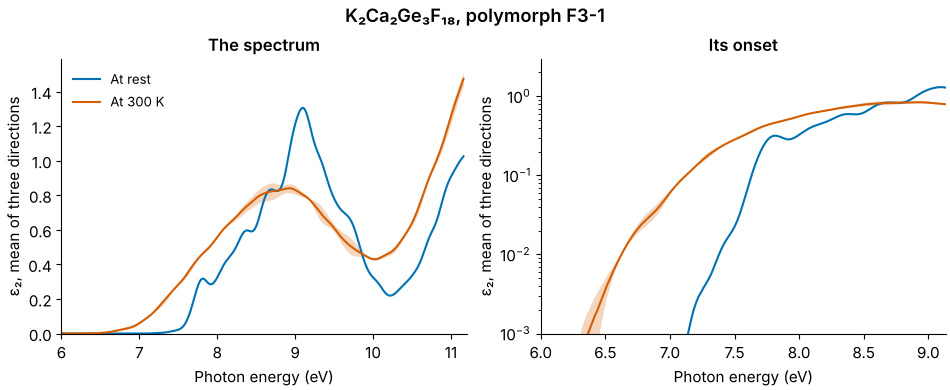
The imaginary part of the permittivity in a supercell of 150 atoms, at rest and displaced as at 300 K, on a linear and a logarithmic scale. The shading spans the two pairs of arrangements. Both curves have the same Gaussian smearing of 0.1 eV.

### Limits

The mesh's least gap at rest is 7.20 eV, against 7.06 eV at the wave vectors where the gap's shift is followed. A mesh this coarse can leave false peaks in either curve, and no finer one was tried.

The smallest areas can follow the smearing's tail and each arrangement's outermost levels, whose least gaps on the mesh are 6.46, 6.59, 6.37 and 6.29 eV. Those depend on the supercell's size, so these shifts aren't the gap's.

Electrons and holes don't interact, the gap is that of r²SCAN+rVV10, and spin–orbit coupling, thermal expansion and polar waves longer than the supercell are left out.

The bars are half the difference between two pairs of arrangements, and at least one in the last digit. They cover sampling alone, and two pairs can agree by chance.

The displacements are those of PET-MAD's harmonic phonons, and DFT's restoring work on them is 1.06 times the harmonic one.

### Wall time and hardware

VASP, r²SCAN+rVV10, self-consistent density and optical spectrum of a supercell of 150 atoms: a median of 98 min of wall time each (70 to 278 over 5 runs, to the nearest minute), on 60 virtual x86-64 CPUs of shared hosts, with one rank on each or on every other one
